# Powder patterns and thermal motion: MoXeO3, polymorph S227

DFT here is VASP in r²SCAN+rVV10.

The nominal charges in MoXeO3 are Mo +4, Xe +2 and O -2.

The phonons here are calculated in the learned interatomic potential that was used for the structure search.

A powder pattern is how a laboratory would recognise the phase. The lines' places follow from the cell by Bragg's law, λ = 2d sin θ, and their strengths from the structure factor F = Σ f·exp(−2π² g·U·g)·exp(2πi g·r), summed over the atoms. Here g is the reciprocal vector of length 1/d, r an atom's place, U its tensor of mean square displacements, and f its scattering strength. For X-rays f starts at the atomic number and falls with sin θ/λ, and for neutrons it's a fixed length, which doesn't grow with the atomic number. Both come from standard tables for neutral, natural atoms. The wavelength is set to λ = 1.5406 Å (copper Kα₁) throughout.

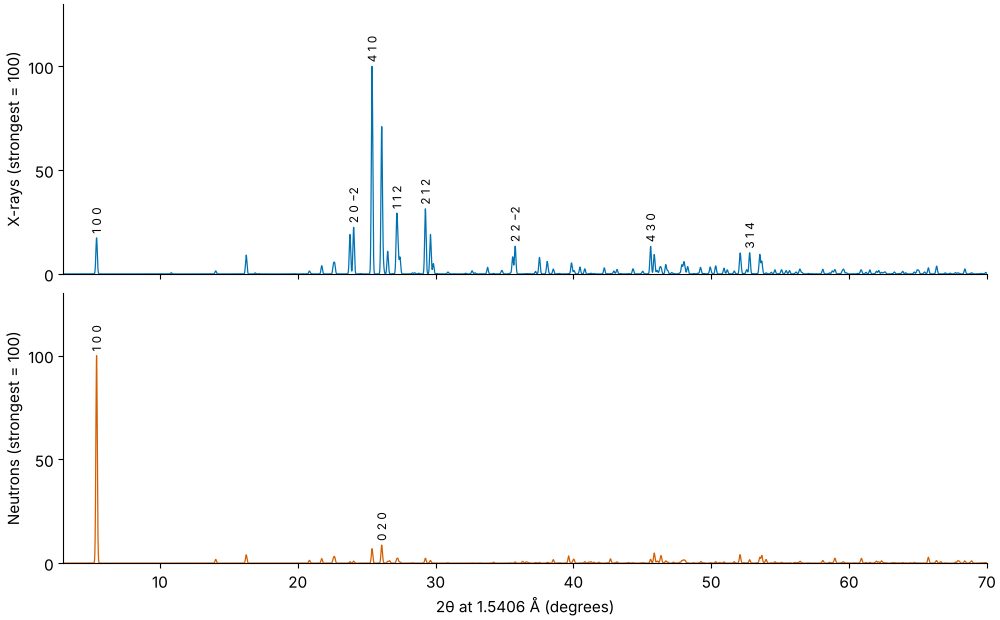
The calculated powder pattern of S227, for X-rays (top) and neutrons (bottom). Lines are given a full width of 0.12°, and some strong peaks are labelled, in the conventional cell of S227, by the reflection that adds the most at their top.

## Polymorph S227

DFT's static cell, in P2_1/c, has a = 16.425, b = 6.826 and c = 7.908 Å, with α = 90.0°, β = 95.9° and γ = 90.0°. No thermal expansion could be calculated for it, so that cell is used, and a warm sample's lines would shift.

### Thermal motion

An atom of mass m has U = Σ E·e·e*/(m·ω²), averaged over the mesh's wave vectors and summed over the branches, where E is a mode's energy with its zero-point part and e the atom's part of its eigenvector. These come from the learned potential's harmonic phonons, on a mesh of 10×10×4. A finite mesh misses a little of the longest waves' motion. At 300 K the distinct sites have the following, in Å², with B = 8π²U for the mean.

| Element and Wyckoff letter | x | y | z | Least U | Middle | Greatest | Mean U | B |
| --- | --- | --- | --- | --- | --- | --- | --- | --- |
| O e | 0.8621 | 0.4766 | 0.1883 | 0.0078 | 0.0143 | 0.0282 | 0.0168 | 1.32 |
| O e | 0.1385 | 0.9787 | 0.7487 | 0.0080 | 0.0152 | 0.0272 | 0.0168 | 1.33 |
| O e | 0.7393 | 0.7509 | 0.1750 | 0.0139 | 0.0266 | 0.0332 | 0.0246 | 1.94 |
| O e | 0.9112 | 0.2034 | 0.9894 | 0.0087 | 0.0178 | 0.0333 | 0.0199 | 1.57 |
| O e | 0.1440 | 0.2162 | 0.0385 | 0.0089 | 0.0139 | 0.0313 | 0.0181 | 1.43 |
| O e | 0.0193 | 0.2513 | 0.7593 | 0.0133 | 0.0240 | 0.0281 | 0.0218 | 1.72 |
| Mo e | 0.0851 | 0.7569 | 0.2241 | 0.0068 | 0.0079 | 0.0128 | 0.0092 | 0.72 |
| Mo e | 0.8412 | 0.7552 | 0.1755 | 0.0067 | 0.0083 | 0.0132 | 0.0094 | 0.74 |
| Xe e | 0.5465 | 0.7406 | 0.8816 | 0.0469 | 0.0704 | 0.0894 | 0.0689 | 5.44 |
| Xe e | 0.3093 | 0.7670 | 0.0744 | 0.0413 | 0.0514 | 0.1190 | 0.0705 | 5.57 |

| T (K) | Mean U of O | Mean U of Mo | Mean U of Xe |
| --- | --- | --- | --- |
| 0 | 0.0045 | 0.0013 | 0.0041 |
| 100 | 0.0081 | 0.0034 | 0.0235 |
| 200 | 0.0137 | 0.0063 | 0.0466 |
| 300 | 0.0197 | 0.0093 | 0.0697 |
| 400 | 0.0258 | 0.0123 | 0.0929 |
| 600 | 0.0382 | 0.0183 | 0.1393 |
| 900 | 0.0569 | 0.0274 | 0.2088 |

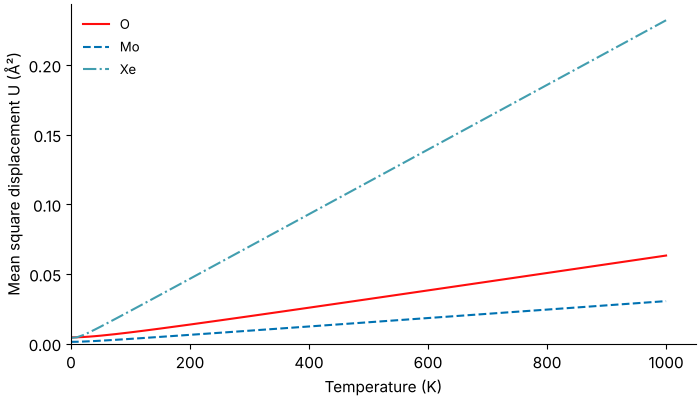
The harmonic mean square displacement along one direction in S227, averaged over directions and over each element's atoms. What remains at 0 K is zero-point motion.

### The strongest X-ray line, worked through

For 4 1 0, d = 3.5047 Å, so 2θ = 25.39° and sin θ/λ = 0.1427 per Å. Each element's sum is over its atoms in the calculated cell of 40, and holds their phases and thermal factors.

| Element | f (electrons) | Sum, real part | Imaginary part |
| --- | --- | --- | --- |
| O | 6.59 | 1.384 | 0.000 |
| Mo | 36.29 | 6.256 | 0.000 |
| Xe | 47.12 | 6.807 | 0.000 |

Adding f times each sum gives |F| = 556.9 electrons. The line's strength is |F|² times the number of equivalent reflections, 4, times the Lorentz and polarisation factor (1 + cos²2θ)/(sin²θ·cos θ) = 38.5. Neutrons have the same form without the factor 1 + cos²2θ.

### Lines

From 2θ = 3.1° to 70°, 96 distinct reflections reach 1% of the strongest for X-rays or for neutrons. Reflections that overlap are listed apart.

| h k l | d (Å) | 2θ (°) | Equivalents | X-ray F (electrons) | X-ray strength (strongest = 100) | Neutron F (fm) | Neutron strength (strongest = 100) |
| --- | --- | --- | --- | --- | --- | --- | --- |
| 1 0 0 | 16.3372 | 5.41 | 2 | 68.0 | 17.4 | 97.1 | 100.0 |
| 1 1 0 | 6.2979 | 14.05 | 4 | 36.6 | 1.5 | 23.8 | 1.8 |
| 3 0 0 | 5.4457 | 16.26 | 2 | 149.6 | 9.1 | 58.0 | 4.0 |
| 3 1 0 | 4.2569 | 20.85 | 4 | 53.7 | 1.4 | 30.5 | 1.4 |
| 4 0 0 | 4.0843 | 21.74 | 2 | 133.5 | 4.0 | 57.1 | 2.2 |
| 0 0 2 | 3.9330 | 22.59 | 2 | 141.5 | 4.1 | 59.9 | 2.2 |
| 1 0 −2 | 3.9170 | 22.68 | 2 | 149.6 | 4.6 | 65.0 | 2.6 |
| 1 0 2 | 3.7368 | 23.79 | 2 | 321.1 | 19.1 | 35.5 | 0.7 |
| 2 0 −2 | 3.6961 | 24.06 | 2 | 352.7 | 22.5 | 41.9 | 1.0 |
| 4 1 0 | 3.5047 | 25.39 | 4 | 556.9 | 100.0 | 83.5 | 7.0 |
| 0 2 0 | 3.4128 | 26.09 | 2 | 643.5 | 63.1 | 125.7 | 7.5 |
| 2 0 2 | 3.4086 | 26.12 | 2 | 162.0 | 4.0 | 22.8 | 0.2 |
| 0 1 2 | 3.4077 | 26.13 | 4 | 135.3 | 5.6 | 36.5 | 1.3 |
| 1 1 −2 | 3.3973 | 26.21 | 4 | 112.4 | 3.8 | 9.8 | 0.1 |
| 3 0 −2 | 3.3574 | 26.53 | 2 | 272.6 | 10.9 | 42.8 | 0.8 |
| 1 2 0 | 3.3406 | 26.66 | 4 | 11.5 | 0.0 | 35.6 | 1.2 |
| 1 1 2 | 3.2777 | 27.18 | 4 | 304.1 | 25.8 | 43.5 | 1.7 |
| 5 0 0 | 3.2674 | 27.27 | 2 | 300.9 | 12.6 | 65.0 | 1.8 |
| 2 1 −2 | 3.2502 | 27.42 | 4 | 171.0 | 8.0 | 25.3 | 0.6 |
| 2 1 2 | 3.0495 | 29.26 | 4 | 361.4 | 31.2 | 55.3 | 2.3 |
| 3 1 −2 | 3.0126 | 29.63 | 4 | 285.8 | 19.0 | 41.5 | 1.3 |
| 4 0 −2 | 2.9918 | 29.84 | 2 | 209.1 | 5.0 | 15.9 | 0.1 |
| 4 1 −2 | 2.7401 | 32.65 | 4 | 89.6 | 1.5 | 14.6 | 0.1 |
| 5 0 −2 | 2.6516 | 33.78 | 2 | 190.7 | 3.2 | 6.3 | 0.0 |
| 1 2 −2 | 2.5731 | 34.84 | 4 | 84.5 | 1.2 | 0.7 | 0.0 |
| 1 2 2 | 2.5200 | 35.60 | 4 | 229.4 | 8.2 | 8.6 | 0.0 |
| 4 1 2 | 2.5084 | 35.77 | 4 | 133.2 | 2.7 | 23.8 | 0.3 |
| 2 2 −2 | 2.5074 | 35.78 | 4 | 263.0 | 10.7 | 22.6 | 0.3 |
| 2 2 2 | 2.4117 | 37.25 | 4 | 92.6 | 1.2 | 20.3 | 0.2 |
| 5 0 2 | 2.3945 | 37.53 | 2 | 221.9 | 3.4 | 38.1 | 0.3 |
| 3 2 −2 | 2.3934 | 37.55 | 4 | 182.9 | 4.6 | 7.0 | 0.0 |
| 5 2 0 | 2.3601 | 38.10 | 4 | 206.3 | 5.7 | 25.8 | 0.3 |
| 7 0 0 | 2.3339 | 38.54 | 2 | 189.5 | 2.4 | 85.4 | 1.7 |
| 3 2 2 | 2.2711 | 39.65 | 4 | 37.6 | 0.2 | 89.5 | 3.5 |
| 5 1 2 | 2.2595 | 39.87 | 4 | 209.0 | 5.3 | 8.5 | 0.0 |
| 4 2 −2 | 2.2497 | 40.05 | 4 | 114.7 | 1.6 | 58.9 | 1.5 |
| 6 1 −2 | 2.2267 | 40.48 | 4 | 167.2 | 3.3 | 16.2 | 0.1 |
| 7 1 0 | 2.2083 | 40.83 | 4 | 145.9 | 2.5 | 41.9 | 0.7 |
| 6 0 2 | 2.1377 | 42.24 | 2 | 234.3 | 2.9 | 5.7 | 0.0 |
| 4 2 2 | 2.1161 | 42.70 | 4 | 37.7 | 0.1 | 73.9 | 2.1 |
| 7 0 −2 | 2.1049 | 42.93 | 2 | 165.6 | 1.4 | 16.4 | 0.1 |
| 5 2 −2 | 2.0939 | 43.17 | 4 | 142.5 | 2.1 | 39.9 | 0.6 |
| 8 0 0 | 2.0421 | 44.32 | 2 | 209.9 | 2.1 | 31.1 | 0.2 |
| 7 1 −2 | 2.0114 | 45.04 | 4 | 116.7 | 1.3 | 16.2 | 0.1 |
| 4 3 0 | 1.9876 | 45.60 | 4 | 384.1 | 13.3 | 73.9 | 1.9 |
| 1 0 −4 | 1.9768 | 45.87 | 2 | 458.4 | 9.3 | 169.5 | 4.8 |
| 0 3 2 | 1.9694 | 46.05 | 4 | 108.0 | 1.0 | 43.0 | 0.6 |
| 5 2 2 | 1.9602 | 46.28 | 4 | 178.4 | 2.8 | 31.0 | 0.3 |
| 8 1 0 | 1.9565 | 46.37 | 4 | 171.4 | 2.5 | 95.4 | 3.0 |
| 1 3 2 | 1.9433 | 46.70 | 4 | 228.6 | 4.5 | 57.3 | 1.1 |
| 2 3 −2 | 1.9375 | 46.85 | 4 | 121.7 | 1.3 | 38.8 | 0.5 |
| 1 1 −4 | 1.8988 | 47.87 | 4 | 230.0 | 4.3 | 61.2 | 1.2 |
| 8 0 −2 | 1.8942 | 47.99 | 2 | 250.2 | 2.5 | 90.8 | 1.3 |
| 2 3 2 | 1.8923 | 48.04 | 4 | 220.8 | 3.9 | 30.1 | 0.3 |
| 0 1 4 | 1.8896 | 48.11 | 4 | 115.2 | 1.1 | 61.1 | 1.2 |
| 3 3 −2 | 1.8834 | 48.28 | 4 | 162.7 | 2.1 | 18.3 | 0.1 |
| 2 1 −4 | 1.8825 | 48.31 | 4 | 140.9 | 1.6 | 13.0 | 0.1 |
| 7 1 2 | 1.8499 | 49.22 | 4 | 186.4 | 2.6 | 26.6 | 0.2 |
| 8 1 −2 | 1.8253 | 49.92 | 4 | 210.3 | 3.2 | 26.8 | 0.2 |
| 6 2 2 | 1.8116 | 50.33 | 4 | 229.9 | 3.8 | 49.9 | 0.7 |
| 7 2 −2 | 1.7915 | 50.93 | 4 | 169.5 | 2.0 | 42.6 | 0.5 |
| 4 1 −4 | 1.7838 | 51.17 | 4 | 169.4 | 2.0 | 4.7 | 0.0 |
| 5 0 −4 | 1.7675 | 51.67 | 2 | 205.8 | 1.4 | 70.6 | 0.7 |
| 9 1 0 | 1.7543 | 52.09 | 4 | 354.4 | 8.4 | 120.9 | 4.0 |
| 8 2 0 | 1.7524 | 52.15 | 4 | 215.3 | 3.1 | 29.2 | 0.2 |
| 4 3 2 | 1.7391 | 52.58 | 4 | 158.9 | 1.6 | 4.9 | 0.0 |
| 3 1 4 | 1.7327 | 52.79 | 4 | 397.8 | 10.2 | 79.0 | 1.7 |
| 5 1 −4 | 1.7111 | 53.51 | 4 | 188.5 | 2.2 | 32.0 | 0.3 |
| 1 2 −4 | 1.7105 | 53.53 | 4 | 339.8 | 7.2 | 97.7 | 2.5 |
| 0 4 0 | 1.7064 | 53.67 | 2 | 437.8 | 6.0 | 168.0 | 3.7 |
| 1 4 0 | 1.6971 | 53.99 | 4 | 85.2 | 0.4 | 78.5 | 1.6 |
| 6 0 −4 | 1.6787 | 54.63 | 2 | 249.4 | 1.9 | 62.5 | 0.5 |
| 9 1 −2 | 1.6652 | 55.11 | 4 | 185.2 | 2.0 | 40.9 | 0.4 |
| 8 2 −2 | 1.6562 | 55.43 | 4 | 165.1 | 1.6 | 17.7 | 0.1 |
| 5 3 2 | 1.6494 | 55.68 | 4 | 167.1 | 1.6 | 14.7 | 0.1 |
| 3 2 4 | 1.5861 | 58.11 | 4 | 160.3 | 1.3 | 63.1 | 0.9 |
| 5 2 −4 | 1.5695 | 58.78 | 4 | 158.9 | 1.3 | 16.5 | 0.1 |
| 0 4 2 | 1.5654 | 58.96 | 4 | 145.3 | 1.1 | 73.8 | 1.2 |
| 1 4 −2 | 1.5644 | 59.00 | 4 | 153.1 | 1.2 | 77.8 | 1.4 |
| 1 4 2 | 1.5522 | 59.51 | 4 | 148.8 | 1.1 | 31.5 | 0.2 |
| 8 2 2 | 1.5504 | 59.58 | 4 | 150.1 | 1.1 | 43.8 | 0.4 |
| 2 4 −2 | 1.5492 | 59.63 | 4 | 163.0 | 1.3 | 34.0 | 0.3 |
| 3 4 −2 | 1.5212 | 60.85 | 4 | 151.6 | 1.1 | 35.8 | 0.3 |
| 8 3 0 | 1.5197 | 60.91 | 4 | 165.0 | 1.3 | 98.8 | 2.1 |
| 6 2 −4 | 1.5063 | 61.51 | 4 | 205.7 | 1.9 | 42.6 | 0.4 |
| 8 0 −4 | 1.4959 | 61.99 | 2 | 239.6 | 1.3 | 96.3 | 1.0 |
| 1 3 −4 | 1.4922 | 62.16 | 4 | 192.1 | 1.6 | 55.2 | 0.6 |
| 0 3 4 | 1.4878 | 62.36 | 4 | 132.3 | 0.8 | 72.6 | 1.1 |
| 8 3 −2 | 1.4557 | 63.90 | 4 | 174.5 | 1.3 | 36.6 | 0.3 |
| 5 4 −2 | 1.4349 | 64.93 | 4 | 169.2 | 1.2 | 23.6 | 0.1 |
| 7 0 4 | 1.4326 | 65.05 | 2 | 280.9 | 1.6 | 18.3 | 0.0 |
| 9 3 0 | 1.4190 | 65.76 | 4 | 273.1 | 2.9 | 121.3 | 2.8 |
| 3 3 4 | 1.4075 | 66.36 | 4 | 301.6 | 3.5 | 67.6 | 0.9 |
| 9 1 −4 | 1.3793 | 67.90 | 4 | 113.8 | 0.5 | 76.7 | 1.1 |
| 9 3 −2 | 1.3706 | 68.39 | 4 | 188.4 | 1.3 | 66.4 | 0.8 |
| 8 2 −4 | 1.3700 | 68.42 | 4 | 181.6 | 1.2 | 40.9 | 0.3 |

## Limits

As a test, six supercells were drawn from the harmonic phonons' own distribution of displacements, with zero-point motion. This is the rms force that the harmonic constants miss in them, as a share of the whole, at the first of 100, 300 and 600 K where it passes 40%. The test's supercell is smaller than the phonons', and has harmonic constants of its own. A large share need not shift an element's mean frequency much.

| T (K) | All atoms of S227 | O | Mo | Xe |
| --- | --- | --- | --- | --- |
| 300 | 29% | 29% | 28% | 54% |
| 600 | 46% | 48% | 41% | 73% |

Texture, absorption, anomalous scattering and diffuse scattering are left out. No thermal expansion could be calculated for S227, so its cell is the static one, and a warm sample's lines would shift. With the force constants interpolated between the supercell's own wave vectors, S227 has imaginary modes down to 0.35i THz, which are left out of any sum that meets them. At q = (1/2, 0, 0) in the conventional cell's reciprocal axes, interpolation gives 0.35i THz, and a supercell that holds that wave vector gives 0.21 THz. So that mode is an artefact of the interpolation. False softness tends to overstate the atoms' thermal motion, and makes other values that hang on the lowest modes less sure. In S227 46% of the rms force at 600 K isn't harmonic, so its values at that temperature and above are rough. For Xe in S227 54% of the rms force isn't harmonic at 300 K, so that element's motion is rough from there. No separate long-range electric term is added to the phonons, so the splitting of longitudinal from transverse optical modes is missing at Γ and rough near it.




Further known sources of error: the form of the fit or interpolation.